# The electronic properties of each polymorph of Cs5NaSb2O8

The nominal charges in Cs5NaSb2O8 are Cs +1, Na +1, Sb +5 and O -2. A search with a learned interatomic potential found its low states, of which a few were chosen to stand for the rest. The states were relaxed in DFT (VASP 6.6.1, r²SCAN+rVV10, PAW, a cutoff of 600 eV, no spin-orbit coupling and no U), keeping their symmetry. They were picked by the potential's energies, as the lowest states of the close polymorphs and of some unlike ones, with samples of the orderings, so some low states are left out. The relaxations used a coarser k-mesh than the final energies and bands. A structure is given by its space group, its conventional cell in Å and degrees, and one atom of each site, with its Wyckoff position and fractional coordinates. Wave vectors and meshes refer to the primitive cell that was calculated, which isn't always the one printed. An atom's neighbours are those within 1.2 times the distance of its nearest, with each distance scaled by the two atoms' covalent radii, and any within the sum of those radii.

The states, with their space group (at a looser tolerance than in the listed structures), their energy in meV per atom above the lowest in DFT and in the learned potential, their volume in Å³/atom, and their r²SCAN+rVV10 gap in eV:
F1-4 (one ordering of polymorph F1), P-1: 0.0, 0.0, 22.34, 3.54 (6.50 in the hybrid)
F1-2 (one ordering of polymorph F1), P-1: 0.0, 0.0, 22.34, 3.53 (6.50 in the hybrid)
F1-5 (one ordering of polymorph F1), P-1: 0.0, 0.0, 22.35, 3.54 (6.50 in the hybrid)
F1-6 (an ordered state, assigned to no polymorph), C2/m: +0.1, 0.0, 22.34, 3.54 (6.50 in the hybrid)
F1-3 (one ordering of polymorph F1), P-1: +0.1, 0.0, 22.34, 3.54 (6.50 in the hybrid)
F1-1 (one ordering of polymorph F1), P-1: +0.1, 0.0, 22.35, 3.54 (6.50 in the hybrid)
F2-5 (an ordered state, assigned to no polymorph), P1: +6.2, +9.6, 22.65, 3.54 (6.49 in the hybrid)
F2-1 (an ordered state), P-1: +6.2, +5.1, 22.66, 3.54 (6.49 in the hybrid)
F2-2 (an ordered state of polymorph F2-1), P-1: +6.6, +7.9, 22.64, 3.52 (6.47 in the hybrid)
F2-3 (an ordered state), P1: +9.7, +8.8, 22.73, 3.54 (6.48 in the hybrid)
S99 (an ordered state), P-1: +11.8, +11.1, 22.63, 3.36 (6.26 in the hybrid)
S145 (an ordered state), P-1: +13.6, +12.4, 22.67, 3.41 (6.34 in the hybrid)
S285 (an ordered state), P1: +17.7, +15.7, 22.79, 3.39 (6.28 in the hybrid)
F1-7 (an ordered state, assigned to no polymorph), Cm: +17.8, +13.4, 23.25, 3.39 (6.32 in the hybrid)
S548 (an ordered state), P1: +20.6, +20.4, 22.45, 3.37 (6.33 in the hybrid)
S683 (an ordered state), P1: +24.9, +23.0, 22.70, 3.37 (6.30 in the hybrid)
F1-SQS (a special quasirandom structure of polymorph F1), P1: +35.3, +30.3, 23.58, 3.41 (6.33 in the hybrid)
S1175 (an ordered state), P-421c: +45.0, +39.2, 23.96, 3.36 (6.26 in the hybrid)
The hybrid's share of exact exchange is 1/ε∞. For F2-1, S99, S145, S285, S548, S683, S1175, F2-2, F2-5 and F2-3 it was taken from another low structure's ε∞. Any other ordering takes its framework's.

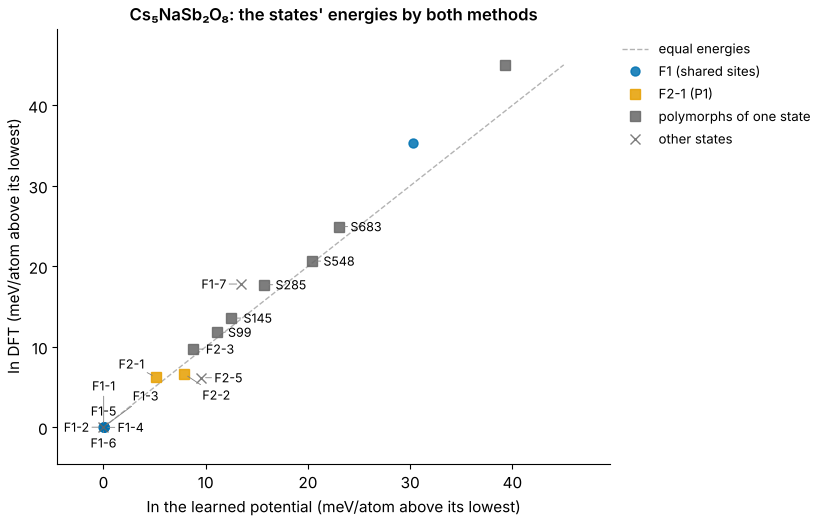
The static energies of the 18 states relaxed in r²SCAN+rVV10 against the learned potential's, by polymorph. DFT puts F1-4 lowest, and the potential's lowest of these, F1-2, 0.0 meV/atom above it. After a common shift the two differ by 2.1 meV/atom, as a root mean square.

## Each polymorph's properties

The polymorphs' properties are for static structures, with no thermal expansion and no shift of the gap by vibrations.

Polymorph F1, from its one ordering with a weight in DFT, F1-1:
volume: 22.35 Å³/atom
r²SCAN+rVV10 gap: 3.538 eV
r²SCAN+rVV10 direct gap: 3.538 eV
gap in the hybrid: 6.502 eV
mean inverse hole mass: 0.30 per electron mass
mean inverse electron mass: 2.22 per electron mass
framework's ε∞: 2.92

Polymorph F2-1, which is taken as one ordered structure, from its state F2-2:
volume: 22.64 Å³/atom
r²SCAN+rVV10 gap: 3.524 eV
r²SCAN+rVV10 direct gap: 3.526 eV
gap in the hybrid: 6.466 eV
mean inverse hole mass: 0.04 per electron mass
mean inverse electron mass: 2.20 per electron mass

Polymorph F2-3, which is taken as one ordered structure:
volume: 22.73 Å³/atom
r²SCAN+rVV10 gap: 3.541 eV
r²SCAN+rVV10 direct gap: 3.541 eV
gap in the hybrid: 6.477 eV
mean inverse hole mass: 0.04 per electron mass
mean inverse electron mass: 2.18 per electron mass

Polymorph S99, which is taken as one ordered structure:
volume: 22.63 Å³/atom
r²SCAN+rVV10 gap: 3.362 eV
r²SCAN+rVV10 direct gap: 3.362 eV
gap in the hybrid: 6.261 eV
mean inverse hole mass: 0.31 per electron mass
mean inverse electron mass: 2.21 per electron mass

Polymorph S145, which is taken as one ordered structure:
volume: 22.67 Å³/atom
r²SCAN+rVV10 gap: 3.412 eV
r²SCAN+rVV10 direct gap: 3.413 eV
gap in the hybrid: 6.342 eV
mean inverse hole mass: 0.12 per electron mass
mean inverse electron mass: 2.21 per electron mass

Polymorph S285, which is taken as one ordered structure:
volume: 22.79 Å³/atom
r²SCAN+rVV10 gap: 3.390 eV
r²SCAN+rVV10 direct gap: 3.391 eV
gap in the hybrid: 6.277 eV
mean inverse hole mass: 0.29 per electron mass
mean inverse electron mass: 2.17 per electron mass

Polymorph S548, which is taken as one ordered structure:
volume: 22.45 Å³/atom
r²SCAN+rVV10 gap: 3.372 eV
r²SCAN+rVV10 direct gap: 3.373 eV
gap in the hybrid: 6.332 eV
mean inverse hole mass: 0.16 per electron mass
mean inverse electron mass: 2.23 per electron mass

Polymorph S683, which is taken as one ordered structure:
volume: 22.70 Å³/atom
r²SCAN+rVV10 gap: 3.370 eV
r²SCAN+rVV10 direct gap: 3.370 eV
gap in the hybrid: 6.304 eV
mean inverse hole mass: 0.23 per electron mass
mean inverse electron mass: 2.23 per electron mass

Polymorph S1175, which is taken as one ordered structure:
volume: 23.96 Å³/atom
r²SCAN+rVV10 gap: 3.364 eV
r²SCAN+rVV10 direct gap: 3.364 eV
gap in the hybrid: 6.258 eV
mean inverse hole mass: 0.28 per electron mass
mean inverse electron mass: 2.18 per electron mass

The mean density of states of polymorph F1 at 300 K, per eV and atom, every 0.2 eV from -8 eV, with each ordering's valence top or Fermi level at 0:
0.00 0.00 0.01 0.50 1.44 1.61 1.21 0.92 1.36 1.50 1.19 0.79 0.09 0.00 0.00 0.00 0.00 0.00 0.00 0.00 0.00 0.00 0.00 0.00 0.08 0.51 1.42 1.48 0.27 0.00 0.00 0.00 0.00 0.00 0.12 1.06 1.92 1.78 2.67 1.96 0.47 0.01 0.00 0.00 0.00 0.00 0.00 0.00 0.00 0.00 0.00 0.00 0.00 0.00 0.00 0.00 0.00 0.00 0.01 0.03 0.05 0.11 0.19 0.56 0.29 0.01 0.00 0.02 0.10 0.38 0.56

The mean density of states of polymorph F1 at 900 K, per eV and atom, every 0.2 eV from -8 eV, with each ordering's valence top or Fermi level at 0:
0.00 0.00 0.01 0.50 1.44 1.61 1.21 0.92 1.36 1.50 1.19 0.79 0.09 0.00 0.00 0.00 0.00 0.00 0.00 0.00 0.00 0.00 0.00 0.00 0.08 0.51 1.42 1.48 0.27 0.00 0.00 0.00 0.00 0.00 0.12 1.06 1.92 1.78 2.67 1.96 0.47 0.01 0.00 0.00 0.00 0.00 0.00 0.00 0.00 0.00 0.00 0.00 0.00 0.00 0.00 0.00 0.00 0.00 0.01 0.03 0.05 0.11 0.19 0.56 0.29 0.01 0.00 0.02 0.10 0.38 0.56

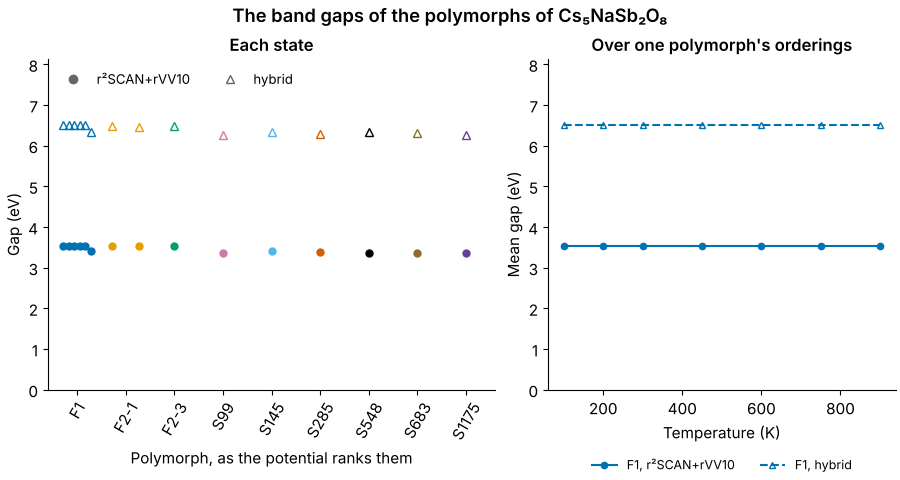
Left, the gaps of each polymorph's states that have DFT, with the hybrid's as triangles; in r²SCAN+rVV10 F1 has 3.41 to 3.54 eV, counting the cell that began quasirandom. Right, each polymorph with shared sites averaged over its own static orderings alone, with their spread shaded. In r²SCAN+rVV10 F1 has 3.54 eV at 300 K and 3.54 at 900 K. At some temperatures one state alone stands for F1.

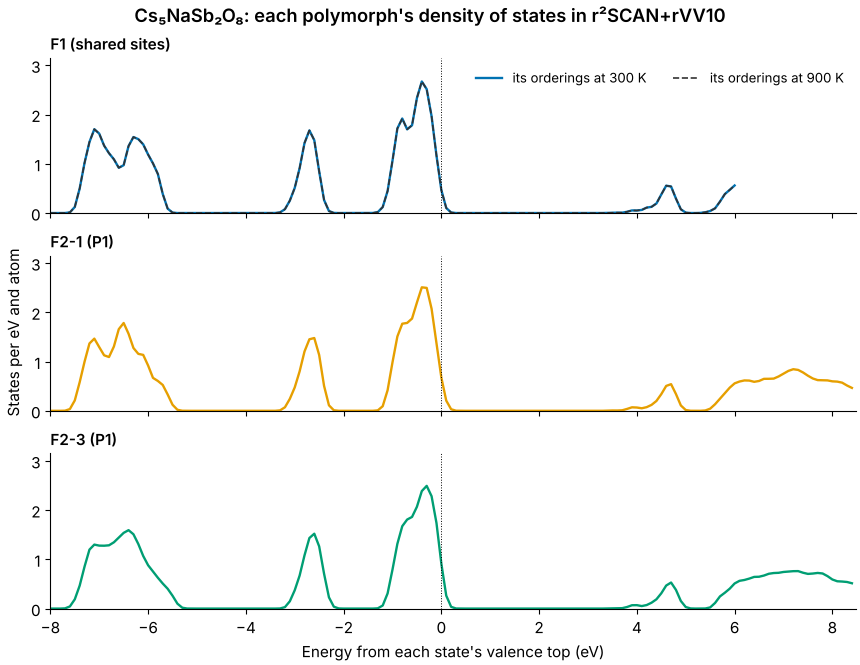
The density of states of F1, F2-1 and F2-3, the lowest 3 polymorphs in the potential at 300 K that have DFT. F1 is averaged over its own static orderings, as weighted at 300 and 900 K. At some temperatures one state alone stands for F1. Each state's valence top is put at 0, and each is smeared by 0.1 eV.
